# Infrared spectrum and reflectivity: K2CrPdO5, polymorph S43

The nominal charges in K2CrPdO5 are K +1, Cr +6, Pd +2 and O -2.

## The lines

A vibration absorbs infrared light if it moves charge. Its dipole p is the sum over the atoms of the Born charge times the mass-weighted eigenvector over the root of the mass. The modes are from r²SCAN+rVV10 and the Born charges from r²SCAN, both in our DFT code. A line's strength, averaged over directions, is 974.88 |p|² in km/mol of cells, with p in e/√amu. For the strongest, at 928 cm⁻¹ (Bu), that is 974.88 × 3.50674 = 3418.6 km/mol, or 854.7 for each of the cell's 4 formula units.

| cm⁻¹ | µm | Symmetry | Strength (km/mol per formula unit) | Share of all (%) | Share along x, y, z (%) | Kinetic energy and motion |
| --- | --- | --- | --- | --- | --- | --- |
| 54.8 | 182.4 | Au (∥ b) | 4.65 | 0.1 | 0 100 0 | O 64%, K 25%; turns CrO₄ groups |
| 64.7 | 154.5 | Bu (⊥ b) | 0.322 | 0.0 | 34 0 66 | O 32%, K 30%, Cr 23% |
| 66.1 | 151.2 | Au (∥ b) | 3.84 | 0.1 | 0 100 0 | O 73%; turns CrO₄ groups |
| 76.7 | 130.4 | Au (∥ b) | 1.23 | 0.0 | 0 100 0 | K 44%, O 39% |
| 81.9 | 122.1 | Bu (⊥ b) | 0.440 | 0.0 | 16 0 84 | K 44%, O 43% |
| 87.0 | 114.9 | Bu (⊥ b) | 31.8 | 0.8 | 78 0 22 | K 76%, O 16% |
| 92.7 | 107.8 | Bu (⊥ b) | 12.2 | 0.3 | 2 0 98 | O 53%, Cr 24% |
| 108.7 | 92.0 | Bu (⊥ b) | 0.736 | 0.0 | 52 0 48 | O 45%, K 25%, Pd 22% |
| 118.1 | 84.6 | Au (∥ b) | 2.55 | 0.1 | 0 100 0 | O 73%, K 24%; turns CrO₄ groups |
| 118.8 | 84.2 | Bu (⊥ b) | 21.1 | 0.5 | 31 0 69 | K 76% |
| 126.4 | 79.1 | Au (∥ b) | 49.8 | 1.2 | 0 100 0 | K 55%, O 34% |
| 130.6 | 76.6 | Bu (⊥ b) | 24.9 | 0.6 | 46 0 54 | K 84% |
| 131.1 | 76.3 | Au (∥ b) | 9.90 | 0.2 | 0 100 0 | K 67%, O 28% |
| 134.3 | 74.5 | Au (∥ b) | 1.42 | 0.0 | 0 100 0 | K 57%, O 33% |
| 136.6 | 73.2 | Bu (⊥ b) | 43.0 | 1.1 | 96 0 4 | K 69%, Pd 25% |
| 149.3 | 67.0 | Bu (⊥ b) | 0.690 | 0.0 | 100 0 0 | K 47%, O 28%, Pd 21% |
| 150.7 | 66.4 | Au (∥ b) | 16.1 | 0.4 | 0 100 0 | O 81%, K 15%; turns CrO₄ groups |
| 157.0 | 63.7 | Bu (⊥ b) | 16.3 | 0.4 | 14 0 86 | K 55%, O 25% |
| 158.2 | 63.2 | Au (∥ b) | 3.24 | 0.1 | 0 100 0 | K 70%, O 23% |
| 165.1 | 60.6 | Bu (⊥ b) | 3.67 | 0.1 | 62 0 38 | Pd 38%, K 29%, O 24% |
| 169.8 | 58.9 | Bu (⊥ b) | 40.6 | 1.0 | 42 0 58 | K 59%, Pd 27% |
| 177.5 | 56.3 | Au (∥ b) | 0.854 | 0.0 | 0 100 0 | O 64%, Pd 21% |
| 186.5 | 53.6 | Bu (⊥ b) | 13.7 | 0.3 | 64 0 36 | K 48%, Pd 32%, O 16% |
| 191.4 | 52.2 | Bu (⊥ b) | 36.6 | 0.9 | 45 0 55 | K 41%, O 32%, Pd 21% |
| 223.1 | 44.8 | Bu (⊥ b) | 4.58 | 0.1 | 13 0 87 | O 36%, Cr 29%, Pd 25% |
| 243.9 | 41.0 | Au (∥ b) | 29.7 | 0.7 | 0 100 0 | O 83% |
| 251.2 | 39.8 | Au (∥ b) | 2.60 | 0.1 | 0 100 0 | Pd 66%, O 30% |
| 252.8 | 39.5 | Bu (⊥ b) | 26.1 | 0.6 | 100 0 0 | K 43%, O 30%, Cr 21% |
| 312.5 | 32.0 | Bu (⊥ b) | 41.9 | 1.0 | 5 0 95 | O 83% |
| 339.2 | 29.5 | Au (∥ b) | 8.26 | 0.2 | 0 100 0 | O 98%; bends CrO₄ groups |
| 347.0 | 28.8 | Au (∥ b) | 5.25 | 0.1 | 0 100 0 | O 99%; bends CrO₄ groups |
| 356.4 | 28.1 | Bu (⊥ b) | 5.31 | 0.1 | 0 0 100 | O 95%; bends CrO₄ groups |
| 368.5 | 27.1 | Bu (⊥ b) | 1.28 | 0.0 | 42 0 58 | O 97%; bends CrO₄ groups |
| 388.6 | 25.7 | Bu (⊥ b) | 3.17 | 0.1 | 42 0 58 | O 73%, Cr 26%; bends CrO₄ groups |
| 393.2 | 25.4 | Bu (⊥ b) | 7.89 | 0.2 | 10 0 90 | O 87%; bends CrO₄ groups |
| 406.4 | 24.6 | Bu (⊥ b) | 9.41 | 0.2 | 99 0 1 | O 71%, Cr 28%; bends CrO₄ groups |
| 412.6 | 24.2 | Au (∥ b) | 20.0 | 0.5 | 0 100 0 | O 67%, Cr 32%; bends CrO₄ groups |
| 414.7 | 24.1 | Bu (⊥ b) | 3.91 | 0.1 | 36 0 64 | O 78%, Cr 21%; bends CrO₄ groups |
| 422.3 | 23.7 | Au (∥ b) | 10.2 | 0.3 | 0 100 0 | O 68%, Cr 31%; bends CrO₄ groups |
| 461.1 | 21.7 | Au (∥ b) | 3.70 | 0.1 | 0 100 0 | O 88%; stretches Pd–O |
| 554.7 | 18.0 | Bu (⊥ b) | 141 | 3.5 | 100 0 0 | O 83%, Pd 16%; stretches Pd–O |
| 557.5 | 17.9 | Au (∥ b) | 402 | 9.9 | 0 100 0 | O 88%; stretches Pd–O |
| 608.9 | 16.4 | Bu (⊥ b) | 40.1 | 1.0 | 0 0 100 | O 93%; stretches Pd–O |
| 880.4 | 11.4 | Bu (⊥ b) | 107 | 2.6 | 0 0 100 | O 98%; stretches Cr–O symmetrically |
| 884.2 | 11.3 | Bu (⊥ b) | 3.80 | 0.1 | 60 0 40 | O 98%; stretches Cr–O symmetrically |
| 886.0 | 11.3 | Au (∥ b) | 707 | 17.5 | 0 100 0 | O 70%, Cr 30%; stretches Cr–O out of phase |
| 914.3 | 10.9 | Au (∥ b) | 365 | 9.0 | 0 100 0 | O 71%, Cr 29%; stretches Cr–O out of phase |
| 917.3 | 10.9 | Bu (⊥ b) | 306 | 7.6 | 98 0 2 | O 70%, Cr 30%; stretches Cr–O out of phase |
| 928.0 | 10.8 | Bu (⊥ b) | 855 | 21.2 | 0 0 100 | O 70%, Cr 30%; stretches Cr–O out of phase |
| 951.2 | 10.5 | Bu (⊥ b) | 522 | 12.9 | 100 0 0 | O 69%, Cr 31%; stretches Cr–O out of phase |
| 977.9 | 10.2 | Bu (⊥ b) | 69.6 | 1.7 | 6 0 94 | O 70%, Cr 30%; stretches Cr–O out of phase |

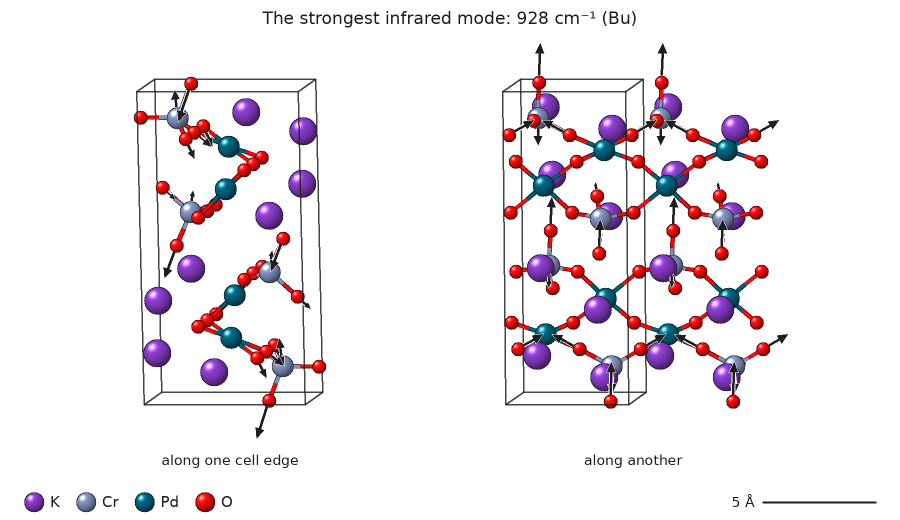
The strongest infrared mode of polymorph S43 of K2CrPdO5, at 928 cm⁻¹ (Bu). Its kinetic energy and motion: O 70%, Cr 30%; stretches Cr–O out of phase. The arrows give the atoms' displacements, much enlarged and seen along two edges of the cell. Those under 15% of the largest are left out.

## The spectrum

A line's oscillator tensor is S(αβ) = 4π(e²/4πε₀) p(α) p(β)/V, with e²/4πε₀ = 14.400 eV Å and V = 541.53 Å³, times 521.47² to put it in cm⁻². With ε∞, from the permittivity's run, in the last row:

| cm⁻¹ | S xx | yy | zz | yz | xz | xy |
| --- | --- | --- | --- | --- | --- | --- |
| 54.8 | 0 | 1735 | 0 | 0 | 0 | 0 |
| 64.7 | 41 | 0 | 79 | 0 | 57 | 0 |
| 66.1 | 0 | 1431 | 0 | 0 | 0 | 0 |
| 76.7 | 0 | 460 | 0 | 0 | 0 | 0 |
| 81.9 | 26 | 0 | 138 | 0 | -60 | 0 |
| 87.0 | 9237 | 0 | 2620 | 0 | -4920 | 0 |
| 92.7 | 74 | 0 | 4475 | 0 | 577 | 0 |
| 108.7 | 142 | 0 | 132 | 0 | -137 | 0 |
| 118.1 | 0 | 952 | 0 | 0 | 0 | 0 |
| 118.8 | 2466 | 0 | 5400 | 0 | 3649 | 0 |
| 126.4 | 0 | 18578 | 0 | 0 | 0 | 0 |
| 130.6 | 4249 | 0 | 5020 | 0 | 4618 | 0 |
| 131.1 | 0 | 3689 | 0 | 0 | 0 | 0 |
| 134.3 | 0 | 529 | 0 | 0 | 0 | 0 |
| 136.6 | 15409 | 0 | 612 | 0 | -3071 | 0 |
| 149.3 | 257 | 0 | 0 | 0 | 1 | 0 |
| 150.7 | 0 | 5992 | 0 | 0 | 0 | 0 |
| 157.0 | 872 | 0 | 5194 | 0 | -2128 | 0 |
| 158.2 | 0 | 1208 | 0 | 0 | 0 | 0 |
| 165.1 | 845 | 0 | 524 | 0 | -665 | 0 |
| 169.8 | 6363 | 0 | 8765 | 0 | 7468 | 0 |
| 177.5 | 0 | 319 | 0 | 0 | 0 | 0 |
| 186.5 | 3278 | 0 | 1811 | 0 | 2437 | 0 |
| 191.4 | 6184 | 0 | 7446 | 0 | -6785 | 0 |
| 223.1 | 218 | 0 | 1488 | 0 | 569 | 0 |
| 243.9 | 0 | 11080 | 0 | 0 | 0 | 0 |
| 251.2 | 0 | 971 | 0 | 0 | 0 | 0 |
| 252.8 | 9719 | 0 | 7 | 0 | 267 | 0 |
| 312.5 | 845 | 0 | 14781 | 0 | -3534 | 0 |
| 339.2 | 0 | 3080 | 0 | 0 | 0 | 0 |
| 347.0 | 0 | 1959 | 0 | 0 | 0 | 0 |
| 356.4 | 5 | 0 | 1976 | 0 | 101 | 0 |
| 368.5 | 200 | 0 | 277 | 0 | 236 | 0 |
| 388.6 | 493 | 0 | 688 | 0 | -582 | 0 |
| 393.2 | 285 | 0 | 2657 | 0 | -870 | 0 |
| 406.4 | 3460 | 0 | 48 | 0 | 407 | 0 |
| 412.6 | 0 | 7454 | 0 | 0 | 0 | 0 |
| 414.7 | 532 | 0 | 928 | 0 | -702 | 0 |
| 422.3 | 0 | 3809 | 0 | 0 | 0 | 0 |
| 461.1 | 0 | 1379 | 0 | 0 | 0 | 0 |
| 554.7 | 52434 | 0 | 120 | 0 | 2506 | 0 |
| 557.5 | 0 | 149724 | 0 | 0 | 0 | 0 |
| 608.9 | 6 | 0 | 14941 | 0 | 304 | 0 |
| 880.4 | 89 | 0 | 39683 | 0 | -1880 | 0 |
| 884.2 | 852 | 0 | 566 | 0 | -694 | 0 |
| 886.0 | 0 | 263498 | 0 | 0 | 0 | 0 |
| 914.3 | 0 | 136052 | 0 | 0 | 0 | 0 |
| 917.3 | 112340 | 0 | 1807 | 0 | 14248 | 0 |
| 928.0 | 76 | 0 | 318567 | 0 | -4920 | 0 |
| 951.2 | 194403 | 0 | 70 | 0 | 3695 | 0 |
| 977.9 | 1633 | 0 | 24331 | 0 | 6304 | 0 |
| ε∞ | 3.852 | 7.917 | 4.367 | 0.000 | -0.026 | 0.000 |

Each line is a damped oscillator, which adds S/(ω₀² − ω² − iγω) to ε∞. A harmonic calculation gives no γ, so for drawing and tabulating the curves it is set to 3 cm⁻¹ plus 2% of ω₀, which is a setting and not a result. The peaks' heights rest on that, and their areas don't. With the complex index N = √ε, the reflectivity at normal incidence is |(N − 1)/(N + 1)|² and the absorption coefficient is 4πω Im N, with ω in cm⁻¹. Where a line is strong enough for its longitudinal frequency to lie well above it compared with the damping, the real part of the permittivity along its polarisation is negative over much of the range between the two, so light of that polarisation is strongly reflected there (a reststrahlen band), with a peak reflectivity that depends on the assumed damping. The permittivity has off-diagonal entries, which mix the polarisations, so these curves from its diagonal are approximate.

| cm⁻¹ | ε xx (real, imaginary) | ε yy (real, imaginary) | ε zz (real, imaginary) | Reflectivity along x, y, z (%) | Mean absorption (cm⁻¹) |
| --- | --- | --- | --- | --- | --- |
| 15 | 7.69, 0.02 | 12.09, 0.03 | 7.54, 0.02 | 22.1 30.6 21.7 | 0.694 |
| 30 | 7.89, 0.05 | 12.44, 0.09 | 7.69, 0.04 | 22.6 31.2 22.1 | 3.47 |
| 45 | 8.30, 0.10 | 13.70, 0.41 | 7.99, 0.07 | 23.5 33.0 22.8 | 16.1 |
| 60 | 9.20, 0.24 | 10.88, 1.68 | 8.64, 0.19 | 25.4 29.0 24.3 | 82.1 |
| 75 | 11.75, 0.94 | 10.87, 1.32 | 10.07, 0.54 | 30.2 28.8 27.2 | 133 |
| 90 | -2.79, 8.80 | 11.82, 0.31 | 9.71, 7.06 | 48.1 30.2 32.7 | 1345 |
| 105 | 6.42, 0.87 | 14.08, 0.63 | 6.55, 1.01 | 19.1 33.6 19.5 | 199 |
| 120 | 7.91, 4.35 | 20.58, 5.69 | 4.35, 7.73 | 26.5 41.9 31.5 | 1444 |
| 135 | 10.57, 17.02 | 0.49, 5.12 | 2.63, 3.05 | 45.8 29.3 15.9 | 2564 |
| 150 | 1.30, 1.70 | 7.40, 7.00 | 7.13, 1.42 | 9.0 30.7 21.3 | 1315 |
| 165 | 5.36, 3.16 | 5.54, 0.71 | 6.92, 3.92 | 20.0 16.5 24.3 | 1054 |
| 180 | 3.40, 1.66 | 7.08, 0.39 | 3.52, 1.68 | 11.6 20.6 12.0 | 714 |
| 195 | -0.58, 2.79 | 7.98, 0.15 | -0.07, 3.11 | 28.8 22.8 25.0 | 2123 |
| 210 | 2.23, 0.35 | 8.63, 0.15 | 2.86, 0.39 | 4.2 24.2 6.8 | 227 |
| 225 | 3.25, 0.33 | 9.44, 0.31 | 3.17, 0.85 | 8.3 25.9 8.8 | 357 |
| 240 | 4.42, 0.51 | 11.46, 3.04 | 3.84, 0.14 | 12.8 30.6 10.5 | 605 |
| 255 | 1.36, 3.75 | 6.55, 0.94 | 4.28, 0.10 | 20.8 19.5 12.1 | 1444 |
| 270 | 2.53, 0.29 | 7.81, 0.19 | 4.65, 0.11 | 5.3 22.4 13.4 | 171 |
| 285 | 3.18, 0.12 | 8.30, 0.10 | 5.10, 0.18 | 7.9 23.5 14.9 | 108 |
| 300 | 3.54, 0.10 | 8.61, 0.09 | 6.07, 0.65 | 9.4 24.2 18.0 | 217 |
| 315 | 3.54, 0.28 | 8.91, 0.11 | 2.39, 4.00 | 9.4 24.8 20.2 | 1524 |
| 330 | 3.75, 0.06 | 9.35, 0.30 | 3.40, 0.38 | 10.2 25.7 9.0 | 233 |
| 345 | 3.93, 0.05 | 8.71, 0.93 | 4.14, 0.22 | 10.8 24.6 11.7 | 326 |
| 360 | 4.09, 0.06 | 8.75, 0.19 | 4.02, 0.47 | 11.4 24.5 11.4 | 247 |
| 375 | 4.21, 0.10 | 9.12, 0.13 | 4.35, 0.19 | 11.9 25.3 12.4 | 140 |
| 390 | 4.36, 0.28 | 9.49, 0.18 | 4.56, 0.68 | 12.5 26.0 13.4 | 416 |
| 405 | 4.36, 0.80 | 10.15, 0.72 | 4.21, 0.22 | 12.9 27.3 11.9 | 605 |
| 420 | 3.92, 0.21 | 8.81, 1.34 | 4.25, 0.16 | 10.8 25.0 12.0 | 558 |
| 435 | 4.17, 0.08 | 8.83, 0.32 | 4.42, 0.05 | 11.7 24.7 12.6 | 155 |
| 450 | 4.33, 0.06 | 9.36, 0.22 | 4.53, 0.04 | 12.3 25.7 13.0 | 112 |
| 465 | 4.47, 0.06 | 9.50, 0.33 | 4.61, 0.03 | 12.8 26.0 13.3 | 148 |
| 480 | 4.62, 0.08 | 9.92, 0.22 | 4.69, 0.03 | 13.3 26.8 13.5 | 118 |
| 495 | 4.82, 0.11 | 10.43, 0.28 | 4.75, 0.03 | 14.0 27.8 13.8 | 154 |
| 510 | 5.11, 0.18 | 11.15, 0.44 | 4.81, 0.03 | 15.0 29.1 14.0 | 241 |
| 525 | 5.63, 0.37 | 12.40, 0.89 | 4.88, 0.03 | 16.6 31.2 14.2 | 467 |
| 540 | 6.77, 1.28 | 15.12, 2.71 | 4.96, 0.04 | 20.3 35.4 14.4 | 1359 |
| 555 | 3.85, 6.71 | 14.40, 17.00 | 5.04, 0.07 | 28.9 46.2 14.7 | 7888 |
| 570 | 1.67, 1.18 | 0.49, 4.60 | 5.15, 0.08 | 5.6 27.5 15.1 | 4512 |
| 585 | 2.77, 0.36 | 4.08, 1.20 | 5.36, 0.17 | 6.4 12.6 15.8 | 1076 |
| 600 | 3.26, 0.18 | 5.64, 0.54 | 5.73, 0.71 | 8.3 16.7 17.1 | 779 |
| 615 | 3.54, 0.11 | 6.46, 0.31 | 4.19, 1.00 | 9.4 19.0 12.6 | 862 |
| 630 | 3.72, 0.08 | 6.98, 0.21 | 4.51, 0.21 | 10.1 20.3 13.0 | 293 |
| 645 | 3.86, 0.06 | 7.35, 0.16 | 4.74, 0.10 | 10.6 21.3 13.7 | 185 |
| 660 | 3.97, 0.05 | 7.64, 0.13 | 4.89, 0.07 | 11.0 22.0 14.2 | 147 |
| 675 | 4.07, 0.05 | 7.87, 0.12 | 4.99, 0.06 | 11.4 22.5 14.6 | 131 |
| 690 | 4.16, 0.05 | 8.08, 0.11 | 5.09, 0.06 | 11.7 23.0 14.9 | 126 |
| 705 | 4.24, 0.05 | 8.28, 0.11 | 5.18, 0.06 | 12.0 23.4 15.2 | 129 |
| 720 | 4.32, 0.05 | 8.46, 0.11 | 5.27, 0.06 | 12.3 23.9 15.5 | 137 |
| 735 | 4.41, 0.05 | 8.66, 0.12 | 5.37, 0.07 | 12.6 24.3 15.8 | 151 |
| 750 | 4.50, 0.06 | 8.87, 0.14 | 5.48, 0.08 | 12.9 24.7 16.1 | 172 |
| 765 | 4.60, 0.07 | 9.10, 0.16 | 5.61, 0.09 | 13.2 25.2 16.5 | 202 |
| 780 | 4.71, 0.08 | 9.37, 0.20 | 5.76, 0.12 | 13.6 25.8 17.0 | 245 |
| 795 | 4.83, 0.10 | 9.70, 0.26 | 5.94, 0.14 | 14.0 26.4 17.5 | 308 |
| 810 | 4.99, 0.12 | 10.13, 0.35 | 6.17, 0.19 | 14.6 27.3 18.2 | 404 |
| 825 | 5.18, 0.15 | 10.73, 0.51 | 6.47, 0.26 | 15.2 28.4 19.0 | 561 |
| 840 | 5.42, 0.21 | 11.63, 0.85 | 6.90, 0.38 | 15.9 29.9 20.2 | 848 |
| 855 | 5.75, 0.29 | 13.13, 1.68 | 7.54, 0.67 | 17.0 32.4 21.8 | 1481 |
| 870 | 6.24, 0.47 | 15.76, 4.65 | 8.46, 1.65 | 18.4 37.0 24.4 | 3483 |
| 885 | 6.96, 0.87 | 11.19, 15.06 | 7.46, 2.82 | 20.5 43.7 23.5 | 9704 |
| 900 | 8.22, 2.02 | 4.15, 7.57 | 9.00, 2.60 | 24.2 31.2 26.2 | 8579 |
| 915 | 7.50, 6.29 | 2.62, 8.58 | 11.80, 6.84 | 29.5 34.9 34.5 | 14604 |
| 930 | 4.75, 4.35 | 1.25, 2.95 | 1.17, 15.54 | 22.3 17.0 48.3 | 17891 |
| 945 | 5.82, 7.81 | 3.10, 1.18 | -2.85, 4.72 | 31.6 9.3 47.7 | 14943 |
| 960 | -2.07, 6.01 | 4.20, 0.64 | -0.24, 1.98 | 43.1 12.2 23.0 | 13130 |
| 975 | -0.76, 1.90 | 4.89, 0.40 | 0.91, 1.86 | 31.1 14.3 11.4 | 8326 |
| 990 | 0.49, 0.85 | 5.36, 0.28 | 0.93, 1.00 | 7.2 15.8 4.9 | 4238 |
| 1005 | 1.25, 0.47 | 5.70, 0.21 | 1.62, 0.48 | 1.3 16.8 2.2 | 1844 |
| 1020 | 1.74, 0.30 | 5.96, 0.16 | 2.10, 0.30 | 2.2 17.6 3.6 | 1068 |
| 1035 | 2.07, 0.21 | 6.17, 0.13 | 2.44, 0.21 | 3.3 18.1 4.9 | 718 |
| 1050 | 2.31, 0.15 | 6.33, 0.10 | 2.68, 0.16 | 4.3 18.6 5.9 | 525 |
| 1065 | 2.50, 0.12 | 6.47, 0.09 | 2.88, 0.12 | 5.1 19.0 6.7 | 405 |
| 1080 | 2.64, 0.09 | 6.58, 0.07 | 3.03, 0.10 | 5.7 19.3 7.3 | 324 |
| 1095 | 2.76, 0.08 | 6.68, 0.06 | 3.16, 0.08 | 6.2 19.6 7.8 | 266 |
| 1110 | 2.85, 0.06 | 6.77, 0.05 | 3.26, 0.07 | 6.6 19.8 8.2 | 224 |
| 1125 | 2.94, 0.05 | 6.84, 0.05 | 3.35, 0.06 | 6.9 20.0 8.6 | 191 |
| 1140 | 3.01, 0.05 | 6.91, 0.04 | 3.42, 0.05 | 7.2 20.1 8.9 | 166 |

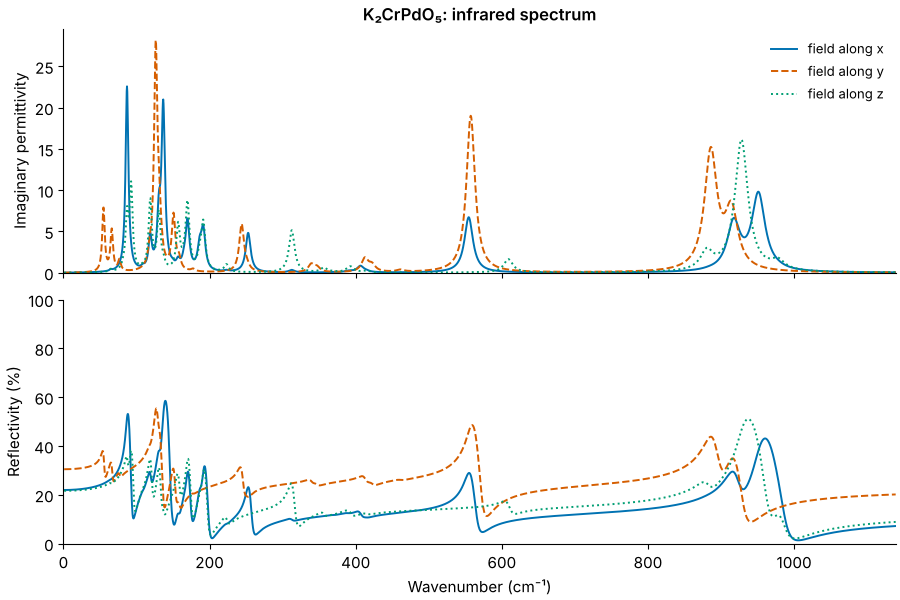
The imaginary permittivity (top) and the reflectivity at normal incidence (bottom) of polymorph S43 of K2CrPdO5, for light polarised along each Cartesian axis. Each line has an assumed width of 3 cm⁻¹ plus 2% of its frequency.

Without damping, the widest bands of negative permittivity are 951–977 cm⁻¹ along x; 915–931 cm⁻¹ along y; 928–963 cm⁻¹ along z.

## Error bars

The whole strength is 4040 ± 19 km/mol per formula unit. Worked out again, it changes by 18.1 with the Born charges raised by the program's estimate of their error. With the field's response in HSE06 instead it is 4405 km/mol per formula unit, which the error bar leaves out.

The error bars are numerical, and rounded up. They leave out the functional's own error, which is usually the larger, and all effects of temperature.

## Limits

Widths are assumed. Overtones, combinations, free carriers and the shifts that a powder's grains cause are left out.
